# Raman spectra of a single crystal: Cs3K4Hg9Au2Cl27, polymorph F1

The nominal charges in Cs3K4Hg9Au2Cl27 are Cs +1, K +1, Hg +2, Au +1 and Cl -1.

## Ordering F1-1 (P1)

It stands for 51% of the polymorph at 300 K. Its modes are its own, so what follows isn't averaged with other orderings.

The modes are from r²SCAN+rVV10, and the response to a field from r²SCAN, in our DFT code.

A single crystal shows a mode's Raman tensor entry by entry. With the laser polarised along i and the analyser along j, a line's area goes as the square of the entry ij, summed over a degenerate mode's partners, times (ν₀ − ν)⁴ (n + 1)/ν, as in a powder. The tensors are those calculated for the Raman spectrum, in the Cartesian axes of the relaxed cell, and are printed in its log.

The largest area is that of the mode at 308 cm⁻¹ (A) in the geometry xx, where the squared entry is 55.1479 Å⁴/amu. With that as 100, at 532 nm and 300 K, the areas are:

| cm⁻¹ | Symmetry | xx | yy | zz | yz | xz | xy |
| --- | --- | --- | --- | --- | --- | --- | --- |
| 17.2 | A | 6.9 | 0.1 | 0.4 | 1.9 | 0.3 | 0.0 |
| 19.8 | A | 0.2 | 0.5 | 1.0 | 0.1 | 0.8 | 3.0 |
| 20.5 | A | 2.2 | 0.9 | 0.9 | 0.6 | 0.5 | 0.7 |
| 20.8 | A | 1.6 | 1.4 | 0.2 | 0.1 | 0.3 | 0.0 |
| 22.4 | A | 3.4 | 1.3 | 1.3 | 0.5 | 0.3 | 0.3 |
| 24.8 | A | 0.0 | 8.1 | 8.7 | 0.1 | 0.8 | 0.5 |
| 25.9 | A | 0.1 | 1.3 | 0.9 | 0.3 | 0.0 | 0.5 |
| 27.0 | A | 0.2 | 1.7 | 0.0 | 0.0 | 0.1 | 0.0 |
| 27.5 | A | 3.3 | 3.7 | 1.9 | 0.1 | 0.6 | 5.4 |
| 28.0 | A | 0.1 | 2.6 | 1.5 | 0.3 | 3.8 | 0.1 |
| 29.2 | A | 0.0 | 3.1 | 1.8 | 0.3 | 1.5 | 2.2 |
| 31.5 | A | 0.6 | 1.8 | 0.7 | 0.2 | 0.0 | 0.2 |
| 32.8 | A | 1.5 | 0.2 | 3.1 | 0.5 | 0.6 | 6.9 |
| 33.4 | A | 0.3 | 0.4 | 0.3 | 0.0 | 0.0 | 1.0 |
| 34.4 | A | 0.6 | 1.8 | 0.2 | 0.0 | 0.0 | 0.0 |
| 35.4 | A | 3.8 | 3.4 | 7.4 | 2.8 | 0.1 | 9.7 |
| 36.7 | A | 1.3 | 0.0 | 1.1 | 0.0 | 0.0 | 0.9 |
| 37.3 | A | 0.4 | 2.5 | 9.5 | 0.4 | 0.1 | 9.9 |
| 38.3 | A | 0.0 | 0.1 | 0.0 | 0.1 | 0.1 | 0.0 |
| 39.0 | A | 0.3 | 8.1 | 4.9 | 0.4 | 0.3 | 1.2 |
| 40.3 | A | 1.5 | 2.1 | 3.2 | 0.1 | 0.9 | 0.1 |
| 40.5 | A | 1.6 | 5.0 | 1.1 | 1.5 | 3.8 | 4.3 |
| 41.0 | A | 0.2 | 18.2 | 10.8 | 2.2 | 0.2 | 1.4 |
| 42.3 | A | 0.9 | 8.5 | 7.2 | 0.6 | 5.6 | 6.3 |
| 43.0 | A | 0.2 | 1.3 | 0.9 | 0.0 | 2.9 | 6.4 |
| 44.1 | A | 0.0 | 0.0 | 0.2 | 1.5 | 0.5 | 0.2 |
| 44.6 | A | 3.3 | 0.0 | 0.0 | 1.2 | 3.3 | 0.6 |
| 45.4 | A | 0.4 | 0.1 | 0.1 | 0.2 | 0.4 | 1.8 |
| 46.8 | A | 3.4 | 0.3 | 2.2 | 0.3 | 0.1 | 1.5 |
| 47.9 | A | 9.3 | 0.1 | 1.6 | 2.2 | 1.2 | 2.7 |
| 48.8 | A | 0.8 | 0.3 | 3.8 | 0.6 | 0.8 | 2.7 |
| 49.5 | A | 5.1 | 0.7 | 2.4 | 1.7 | 1.1 | 11.0 |
| 51.5 | A | 2.9 | 3.3 | 1.7 | 0.7 | 0.4 | 1.4 |
| 52.1 | A | 0.5 | 0.0 | 0.6 | 0.1 | 0.3 | 0.8 |
| 52.7 | A | 3.3 | 0.9 | 0.5 | 5.5 | 4.1 | 0.0 |
| 54.0 | A | 4.7 | 0.2 | 0.2 | 0.2 | 0.3 | 0.1 |
| 54.6 | A | 0.3 | 0.5 | 0.5 | 3.4 | 0.0 | 0.7 |
| 56.4 | A | 1.4 | 0.4 | 1.5 | 0.3 | 1.1 | 0.1 |
| 57.2 | A | 0.1 | 1.9 | 0.1 | 1.0 | 0.4 | 0.5 |
| 58.8 | A | 8.1 | 2.7 | 0.0 | 12.0 | 1.2 | 0.3 |
| 59.2 | A | 3.5 | 0.0 | 1.7 | 1.4 | 1.2 | 0.1 |
| 60.8 | A | 0.1 | 0.7 | 0.4 | 0.3 | 0.6 | 0.5 |
| 63.9 | A | 1.4 | 2.4 | 4.7 | 0.7 | 2.3 | 0.1 |
| 64.8 | A | 0.9 | 3.1 | 0.7 | 1.2 | 1.0 | 3.0 |
| 65.7 | A | 1.3 | 0.0 | 5.6 | 0.1 | 1.9 | 0.0 |
| 66.9 | A | 4.6 | 0.0 | 0.2 | 0.0 | 0.0 | 1.0 |
| 68.7 | A | 0.1 | 3.3 | 0.9 | 4.4 | 0.1 | 0.0 |
| 70.0 | A | 0.4 | 0.7 | 1.2 | 0.3 | 0.0 | 0.2 |
| 71.4 | A | 2.8 | 2.2 | 0.0 | 0.1 | 0.0 | 1.1 |
| 75.1 | A | 0.5 | 0.9 | 0.8 | 0.3 | 0.1 | 0.0 |
| 76.0 | A | 0.0 | 0.4 | 2.4 | 0.6 | 0.0 | 0.2 |
| 77.2 | A | 0.2 | 0.2 | 0.6 | 0.1 | 0.0 | 0.1 |
| 81.3 | A | 1.2 | 1.3 | 0.4 | 0.3 | 0.6 | 1.4 |
| 83.5 | A | 0.1 | 9.5 | 0.9 | 0.3 | 0.8 | 0.8 |
| 85.4 | A | 1.0 | 0.7 | 0.0 | 0.4 | 1.3 | 1.1 |
| 86.5 | A | 0.3 | 0.0 | 1.1 | 0.0 | 0.2 | 0.1 |
| 87.8 | A | 0.3 | 0.5 | 1.6 | 0.9 | 1.0 | 4.1 |
| 87.9 | A | 0.2 | 0.9 | 1.2 | 0.1 | 0.1 | 0.3 |
| 89.4 | A | 0.2 | 0.5 | 0.1 | 0.4 | 0.1 | 0.4 |
| 91.4 | A | 0.7 | 2.4 | 0.0 | 0.0 | 1.7 | 0.5 |
| 92.8 | A | 0.3 | 2.1 | 0.0 | 0.7 | 0.4 | 0.2 |
| 93.7 | A | 0.0 | 0.0 | 0.5 | 0.2 | 0.4 | 0.0 |
| 95.8 | A | 0.1 | 1.3 | 1.0 | 0.1 | 0.1 | 0.5 |
| 96.0 | A | 0.3 | 1.1 | 0.7 | 0.3 | 0.4 | 0.6 |
| 98.4 | A | 0.0 | 1.5 | 1.7 | 0.5 | 1.2 | 0.1 |
| 99.4 | A | 0.1 | 0.9 | 0.5 | 0.5 | 3.2 | 0.0 |
| 102.8 | A | 1.5 | 2.4 | 0.1 | 0.3 | 0.1 | 0.0 |
| 103.1 | A | 1.7 | 1.9 | 0.2 | 0.2 | 0.1 | 0.3 |
| 104.3 | A | 1.5 | 1.4 | 0.4 | 0.4 | 0.0 | 0.4 |
| 104.9 | A | 6.8 | 4.1 | 0.9 | 0.0 | 0.5 | 0.0 |
| 108.8 | A | 1.7 | 0.8 | 0.3 | 0.0 | 0.2 | 0.0 |
| 109.4 | A | 0.3 | 1.6 | 0.6 | 0.2 | 0.0 | 0.2 |
| 111.0 | A | 2.9 | 0.2 | 3.2 | 0.0 | 0.0 | 0.1 |
| 111.8 | A | 2.1 | 0.4 | 0.1 | 0.4 | 0.0 | 0.1 |
| 113.1 | A | 1.0 | 0.2 | 2.3 | 0.1 | 0.0 | 0.1 |
| 115.2 | A | 0.2 | 0.0 | 0.0 | 0.1 | 0.2 | 0.5 |
| 115.5 | A | 0.1 | 4.2 | 2.5 | 0.1 | 0.1 | 3.5 |
| 116.7 | A | 1.7 | 0.6 | 0.8 | 0.7 | 0.7 | 1.0 |
| 119.4 | A | 0.2 | 2.6 | 0.0 | 0.1 | 0.7 | 1.2 |
| 121.5 | A | 0.0 | 0.1 | 0.0 | 0.0 | 1.5 | 0.6 |
| 122.3 | A | 0.3 | 0.0 | 0.3 | 0.5 | 1.1 | 0.8 |
| 123.8 | A | 0.3 | 0.0 | 0.4 | 0.7 | 0.1 | 0.4 |
| 124.5 | A | 0.2 | 0.7 | 0.1 | 1.0 | 0.0 | 0.0 |
| 127.6 | A | 0.1 | 0.7 | 0.0 | 0.4 | 0.4 | 1.1 |
| 128.8 | A | 0.1 | 0.0 | 0.0 | 0.3 | 0.2 | 0.8 |
| 129.9 | A | 0.2 | 1.3 | 0.1 | 0.0 | 0.0 | 0.8 |
| 131.2 | A | 0.0 | 0.1 | 0.0 | 0.0 | 0.0 | 0.0 |
| 132.0 | A | 0.1 | 0.4 | 0.1 | 0.0 | 0.0 | 0.1 |
| 134.9 | A | 0.0 | 0.0 | 0.2 | 0.0 | 0.1 | 0.0 |
| 136.7 | A | 0.4 | 0.0 | 0.7 | 0.1 | 0.0 | 0.5 |
| 137.9 | A | 0.0 | 0.1 | 0.0 | 0.0 | 0.4 | 0.0 |
| 138.1 | A | 0.1 | 0.5 | 1.1 | 0.6 | 0.1 | 0.0 |
| 139.9 | A | 0.2 | 0.1 | 0.2 | 0.3 | 0.0 | 0.0 |
| 142.5 | A | 0.0 | 0.0 | 0.0 | 0.3 | 0.6 | 0.2 |
| 142.9 | A | 0.1 | 0.2 | 0.4 | 0.2 | 0.3 | 0.0 |
| 144.1 | A | 0.1 | 0.0 | 0.3 | 0.3 | 0.1 | 0.4 |
| 146.5 | A | 1.2 | 1.2 | 0.0 | 0.4 | 0.3 | 0.8 |
| 149.3 | A | 0.4 | 0.2 | 0.0 | 0.1 | 0.0 | 0.0 |
| 150.4 | A | 0.0 | 0.1 | 0.0 | 0.0 | 0.0 | 0.0 |
| 153.2 | A | 0.2 | 0.0 | 0.5 | 0.0 | 0.0 | 0.0 |
| 155.2 | A | 0.1 | 0.2 | 0.0 | 0.1 | 0.2 | 0.2 |
| 157.0 | A | 0.0 | 0.1 | 0.3 | 2.2 | 0.0 | 0.0 |
| 157.5 | A | 0.1 | 0.0 | 0.3 | 0.0 | 0.2 | 0.1 |
| 161.0 | A | 0.0 | 0.1 | 0.0 | 0.0 | 0.0 | 0.0 |
| 164.0 | A | 0.1 | 0.0 | 0.0 | 0.1 | 0.0 | 0.0 |
| 166.0 | A | 0.1 | 0.2 | 0.0 | 0.0 | 0.4 | 0.0 |
| 167.8 | A | 0.0 | 0.4 | 0.2 | 0.2 | 0.0 | 0.0 |
| 169.8 | A | 0.1 | 0.1 | 0.0 | 0.0 | 0.0 | 0.1 |
| 174.4 | A | 0.0 | 0.0 | 0.0 | 0.0 | 0.0 | 0.0 |
| 178.4 | A | 0.0 | 0.0 | 0.1 | 0.0 | 0.0 | 0.0 |
| 260.5 | A | 7.2 | 2.5 | 3.8 | 0.1 | 0.1 | 0.1 |
| 270.3 | A | 3.8 | 1.5 | 1.0 | 0.1 | 0.1 | 0.0 |
| 275.4 | A | 0.2 | 0.2 | 0.1 | 0.0 | 0.0 | 0.1 |
| 278.1 | A | 8.5 | 1.3 | 4.3 | 0.4 | 0.2 | 0.0 |
| 281.8 | A | 52.8 | 16.1 | 28.1 | 1.0 | 3.7 | 0.1 |
| 296.8 | A | 17.1 | 4.4 | 5.3 | 0.1 | 2.2 | 0.0 |
| 299.6 | A | 0.2 | 0.0 | 1.0 | 0.0 | 0.2 | 0.0 |
| 305.2 | A | 3.3 | 0.8 | 1.6 | 0.1 | 0.2 | 0.0 |
| 307.7 | A | 100.0 | 35.5 | 39.5 | 1.1 | 5.5 | 4.8 |
| 312.3 | A | 23.5 | 4.1 | 7.9 | 0.8 | 2.6 | 1.3 |
| 315.9 | A | 2.6 | 0.6 | 0.9 | 0.2 | 0.3 | 0.2 |
| 316.2 | A | 1.1 | 0.6 | 0.1 | 0.5 | 0.9 | 0.0 |
| 326.6 | A | 0.0 | 0.0 | 0.0 | 0.0 | 0.0 | 0.0 |
| 328.3 | A | 1.9 | 0.1 | 0.7 | 0.0 | 0.3 | 0.0 |
| 329.3 | A | 0.3 | 0.2 | 0.1 | 0.0 | 0.0 | 0.0 |
| 331.7 | A | 0.0 | 0.0 | 0.2 | 0.0 | 0.1 | 0.0 |
| 333.2 | A | 0.1 | 0.0 | 0.1 | 0.0 | 0.0 | 0.0 |
| 335.4 | A | 0.0 | 0.2 | 0.0 | 0.0 | 0.1 | 0.0 |
| 351.0 | A | 0.7 | 0.2 | 0.8 | 0.0 | 0.3 | 0.0 |
| 355.4 | A | 0.1 | 0.0 | 0.1 | 0.0 | 0.1 | 0.0 |
| 359.3 | A | 0.0 | 0.0 | 0.0 | 0.0 | 0.0 | 0.0 |
| 364.1 | A | 0.1 | 0.0 | 0.0 | 0.0 | 0.0 | 0.0 |

The polar modes' values are for transverse waves, and a geometry that makes a longitudinal or an oblique wave would shift them.

The Raman tensors are static ones, which hold for a laser well below the crystal's electronic transitions. On its k-mesh, r²SCAN+rVV10 gives a gap of 2.70 eV and a smallest direct gap of 2.73 eV. The r²SCAN run for the field gives a gap of 2.71 eV on its own mesh. HSE06 gives 3.50 eV, on the mesh of its run in a field. The laser's 2.33 eV is 0.37 eV below the smallest calculated gap, where the approach to resonance can already strengthen some lines more than others.

These gaps are only a guide to where absorption starts, since semilocal functionals tend to make gaps too small, a k-mesh can miss the band edges, and excitons are left out. The modes' frequencies and symmetries don't depend on the laser, but the strengths are those of scattering far from resonance, and a spectrum measured with this laser may have different ones.

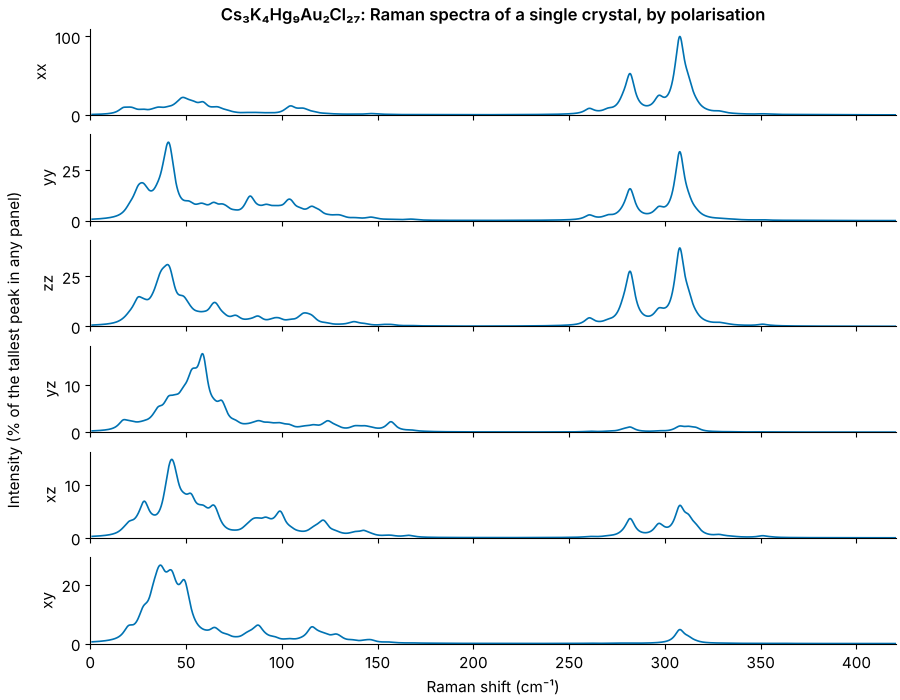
The Raman spectra of a single crystal of ordering F1-1 (P1) at 532 nm and 300 K, with resonance left out. Each panel's two letters are the Cartesian axes along which the incoming and the scattered light are polarised, and each has its own scale. Lines are drawn 6 cm⁻¹ wide.

## Ordering F1-2 (P1)

It stands for 38% of the polymorph at 300 K. Its modes are its own, so what follows isn't averaged with other orderings.

The modes are from r²SCAN+rVV10, and the response to a field from r²SCAN, in our DFT code.

A single crystal shows a mode's Raman tensor entry by entry. With the laser polarised along i and the analyser along j, a line's area goes as the square of the entry ij, summed over a degenerate mode's partners, times (ν₀ − ν)⁴ (n + 1)/ν, as in a powder. The tensors are those calculated for the Raman spectrum, in the Cartesian axes of the relaxed cell, and are printed in its log.

The largest area is that of the mode at 303 cm⁻¹ (A) in the geometry xx, where the squared entry is 28.0042 Å⁴/amu. With that as 100, at 532 nm and 300 K, the areas are:

| cm⁻¹ | Symmetry | xx | yy | zz | yz | xz | xy |
| --- | --- | --- | --- | --- | --- | --- | --- |
| 16.9 | A | 5.2 | 0.0 | 0.1 | 2.7 | 0.3 | 1.2 |
| 18.8 | A | 3.0 | 0.0 | 0.3 | 0.1 | 0.0 | 0.1 |
| 20.0 | A | 2.0 | 2.2 | 2.8 | 0.0 | 0.9 | 3.5 |
| 20.5 | A | 3.4 | 0.7 | 1.9 | 0.7 | 1.0 | 1.2 |
| 22.8 | A | 1.1 | 8.0 | 1.4 | 0.0 | 0.9 | 0.7 |
| 24.4 | A | 1.5 | 9.8 | 8.2 | 0.7 | 0.1 | 3.5 |
| 25.1 | A | 0.8 | 1.7 | 9.5 | 0.5 | 1.0 | 0.4 |
| 26.6 | A | 3.0 | 0.5 | 0.7 | 1.1 | 0.6 | 0.3 |
| 27.3 | A | 2.7 | 9.9 | 3.2 | 0.1 | 0.7 | 3.3 |
| 28.0 | A | 0.5 | 0.4 | 2.0 | 0.1 | 2.5 | 0.1 |
| 29.1 | A | 0.0 | 0.0 | 0.1 | 0.0 | 1.0 | 2.3 |
| 30.5 | A | 0.9 | 6.9 | 4.1 | 0.2 | 1.0 | 0.1 |
| 32.2 | A | 2.2 | 1.7 | 0.6 | 0.4 | 0.3 | 1.0 |
| 33.0 | A | 0.0 | 2.3 | 4.1 | 0.2 | 0.0 | 3.3 |
| 35.0 | A | 1.4 | 4.3 | 3.9 | 0.1 | 0.3 | 6.5 |
| 35.3 | A | 1.4 | 1.2 | 1.0 | 0.1 | 0.1 | 0.3 |
| 36.8 | A | 0.0 | 3.9 | 8.4 | 0.2 | 0.6 | 10.4 |
| 37.1 | A | 0.3 | 0.6 | 0.1 | 0.2 | 0.0 | 0.0 |
| 38.0 | A | 1.2 | 22.0 | 34.7 | 6.7 | 1.1 | 17.4 |
| 39.0 | A | 0.3 | 3.4 | 1.6 | 0.5 | 0.6 | 1.1 |
| 40.1 | A | 1.0 | 14.9 | 10.9 | 0.2 | 0.2 | 1.8 |
| 40.5 | A | 4.9 | 0.6 | 0.2 | 0.0 | 2.2 | 9.4 |
| 41.5 | A | 0.0 | 13.7 | 4.9 | 2.5 | 0.0 | 0.2 |
| 41.9 | A | 3.0 | 22.6 | 13.0 | 3.3 | 16.6 | 15.4 |
| 43.0 | A | 0.0 | 4.3 | 1.9 | 0.3 | 2.2 | 12.1 |
| 44.4 | A | 0.2 | 1.6 | 1.3 | 0.4 | 1.1 | 0.0 |
| 44.9 | A | 1.6 | 0.1 | 0.3 | 3.3 | 2.0 | 1.6 |
| 45.1 | A | 0.4 | 3.7 | 4.0 | 0.2 | 0.8 | 0.2 |
| 46.9 | A | 15.4 | 4.8 | 4.3 | 0.3 | 3.7 | 21.9 |
| 47.5 | A | 0.9 | 0.3 | 8.2 | 0.1 | 1.2 | 2.7 |
| 48.8 | A | 11.2 | 0.0 | 1.3 | 5.6 | 8.8 | 8.6 |
| 49.6 | A | 15.6 | 1.0 | 0.5 | 4.8 | 2.3 | 2.1 |
| 51.0 | A | 0.7 | 0.5 | 4.6 | 0.3 | 0.0 | 0.2 |
| 52.3 | A | 0.0 | 2.8 | 2.6 | 9.0 | 0.0 | 2.2 |
| 53.1 | A | 7.7 | 0.4 | 3.9 | 0.2 | 2.5 | 2.3 |
| 53.8 | A | 1.6 | 1.1 | 0.9 | 4.2 | 5.7 | 0.1 |
| 54.9 | A | 0.0 | 0.7 | 0.0 | 2.6 | 0.0 | 0.8 |
| 55.8 | A | 4.4 | 0.0 | 0.1 | 1.0 | 0.6 | 0.6 |
| 57.9 | A | 6.2 | 1.0 | 0.2 | 8.9 | 2.0 | 1.7 |
| 58.9 | A | 3.6 | 0.1 | 3.2 | 0.1 | 2.3 | 1.2 |
| 59.5 | A | 15.0 | 4.4 | 5.5 | 12.0 | 5.8 | 0.4 |
| 61.4 | A | 0.4 | 4.3 | 2.9 | 1.9 | 0.2 | 0.6 |
| 63.6 | A | 0.9 | 10.3 | 0.1 | 12.9 | 1.1 | 0.5 |
| 63.9 | A | 0.5 | 0.3 | 0.8 | 0.0 | 1.9 | 0.0 |
| 65.2 | A | 0.5 | 2.0 | 16.2 | 2.6 | 2.8 | 0.1 |
| 66.8 | A | 0.3 | 0.1 | 0.0 | 0.1 | 0.3 | 1.2 |
| 69.1 | A | 0.0 | 0.6 | 3.4 | 0.1 | 0.2 | 0.5 |
| 70.1 | A | 7.2 | 5.1 | 0.0 | 0.7 | 0.5 | 1.5 |
| 71.0 | A | 4.5 | 1.6 | 1.1 | 0.1 | 1.8 | 3.9 |
| 74.3 | A | 1.2 | 2.9 | 1.1 | 0.8 | 0.3 | 0.8 |
| 76.1 | A | 1.4 | 0.6 | 5.5 | 1.5 | 0.1 | 0.6 |
| 77.3 | A | 0.1 | 0.2 | 0.1 | 0.1 | 0.1 | 2.7 |
| 79.6 | A | 0.2 | 0.1 | 0.2 | 2.3 | 0.4 | 0.3 |
| 83.4 | A | 0.0 | 21.5 | 1.1 | 0.4 | 0.7 | 1.4 |
| 83.9 | A | 1.5 | 0.8 | 0.4 | 0.1 | 0.8 | 0.0 |
| 85.9 | A | 2.1 | 1.4 | 0.1 | 0.3 | 0.1 | 1.2 |
| 87.1 | A | 0.5 | 0.0 | 0.1 | 0.0 | 2.0 | 0.9 |
| 87.6 | A | 1.3 | 0.5 | 6.1 | 3.4 | 2.3 | 8.1 |
| 88.0 | A | 0.3 | 1.2 | 0.6 | 0.1 | 0.1 | 0.0 |
| 91.8 | A | 0.0 | 0.4 | 0.2 | 0.2 | 1.8 | 0.0 |
| 92.0 | A | 0.0 | 2.4 | 1.1 | 1.4 | 1.5 | 0.0 |
| 93.4 | A | 0.5 | 0.8 | 0.1 | 0.1 | 0.7 | 0.7 |
| 94.5 | A | 0.5 | 4.8 | 0.6 | 0.0 | 0.0 | 0.0 |
| 97.0 | A | 0.2 | 0.3 | 3.6 | 0.8 | 6.2 | 1.3 |
| 98.4 | A | 0.3 | 3.7 | 2.2 | 0.5 | 0.0 | 0.0 |
| 99.4 | A | 4.4 | 0.2 | 2.9 | 0.6 | 2.1 | 0.9 |
| 101.7 | A | 2.8 | 2.1 | 0.0 | 0.8 | 0.2 | 0.2 |
| 104.0 | A | 6.4 | 5.5 | 0.4 | 0.0 | 0.6 | 0.1 |
| 105.1 | A | 2.7 | 6.9 | 0.4 | 0.3 | 0.3 | 0.5 |
| 106.2 | A | 5.4 | 4.6 | 0.7 | 0.0 | 1.5 | 0.1 |
| 107.5 | A | 1.3 | 1.0 | 0.9 | 0.4 | 0.3 | 1.8 |
| 110.0 | A | 0.0 | 0.0 | 0.1 | 0.4 | 0.0 | 0.0 |
| 110.9 | A | 9.3 | 0.1 | 4.9 | 0.4 | 0.2 | 1.5 |
| 112.2 | A | 1.3 | 0.0 | 0.2 | 0.9 | 0.6 | 0.1 |
| 113.0 | A | 3.6 | 0.0 | 7.4 | 0.1 | 0.0 | 0.1 |
| 114.2 | A | 0.0 | 0.7 | 0.2 | 0.8 | 0.2 | 2.7 |
| 115.6 | A | 0.1 | 9.7 | 4.3 | 0.4 | 0.2 | 5.1 |
| 117.8 | A | 0.0 | 1.6 | 0.0 | 0.0 | 1.4 | 1.5 |
| 119.7 | A | 1.1 | 5.9 | 0.1 | 0.2 | 1.1 | 0.4 |
| 121.3 | A | 1.2 | 0.3 | 0.4 | 1.3 | 0.8 | 1.5 |
| 121.9 | A | 2.0 | 0.5 | 0.7 | 0.6 | 0.1 | 2.0 |
| 122.6 | A | 0.0 | 0.0 | 0.0 | 0.9 | 3.2 | 0.0 |
| 126.3 | A | 0.2 | 0.1 | 0.3 | 0.0 | 0.0 | 0.7 |
| 127.8 | A | 0.0 | 0.0 | 0.0 | 1.3 | 0.0 | 0.0 |
| 128.5 | A | 0.0 | 3.6 | 0.1 | 1.2 | 0.2 | 0.1 |
| 130.9 | A | 0.0 | 0.8 | 0.2 | 0.0 | 0.4 | 0.1 |
| 131.1 | A | 0.4 | 0.4 | 0.0 | 0.0 | 0.1 | 4.0 |
| 132.5 | A | 0.0 | 0.5 | 0.3 | 0.1 | 0.0 | 0.0 |
| 135.3 | A | 0.2 | 0.1 | 0.1 | 0.3 | 0.2 | 0.8 |
| 135.9 | A | 0.0 | 0.4 | 1.7 | 1.1 | 0.0 | 0.9 |
| 137.1 | A | 0.0 | 0.0 | 0.0 | 0.1 | 0.4 | 0.0 |
| 138.0 | A | 0.8 | 1.0 | 0.1 | 0.0 | 0.4 | 0.6 |
| 142.0 | A | 0.1 | 0.3 | 1.7 | 0.5 | 1.6 | 0.0 |
| 142.8 | A | 0.7 | 0.4 | 0.0 | 0.0 | 0.1 | 0.6 |
| 144.0 | A | 0.2 | 0.0 | 0.0 | 0.5 | 0.3 | 0.1 |
| 144.7 | A | 0.1 | 0.0 | 0.6 | 0.4 | 0.1 | 0.1 |
| 146.7 | A | 0.8 | 0.3 | 0.5 | 1.0 | 0.3 | 0.4 |
| 149.5 | A | 0.9 | 0.8 | 0.5 | 0.0 | 0.5 | 0.2 |
| 150.6 | A | 0.1 | 0.0 | 0.0 | 0.1 | 0.2 | 0.0 |
| 153.7 | A | 0.6 | 0.0 | 1.1 | 0.5 | 0.2 | 0.3 |
| 155.7 | A | 0.0 | 0.7 | 0.1 | 0.8 | 0.0 | 0.2 |
| 157.3 | A | 0.1 | 1.1 | 0.4 | 0.5 | 0.0 | 0.0 |
| 158.5 | A | 0.0 | 0.0 | 0.0 | 1.7 | 0.1 | 0.1 |
| 160.2 | A | 0.0 | 0.0 | 0.6 | 1.1 | 0.1 | 0.2 |
| 165.3 | A | 0.1 | 0.3 | 0.1 | 0.1 | 0.1 | 0.0 |
| 165.7 | A | 0.0 | 0.1 | 0.0 | 0.1 | 0.6 | 0.0 |
| 167.7 | A | 0.0 | 0.3 | 0.3 | 0.4 | 0.1 | 0.0 |
| 169.8 | A | 0.2 | 0.0 | 0.0 | 0.0 | 0.1 | 0.1 |
| 176.9 | A | 0.0 | 0.1 | 0.0 | 0.0 | 0.0 | 0.1 |
| 183.3 | A | 0.1 | 0.0 | 0.0 | 0.0 | 0.0 | 0.0 |
| 263.7 | A | 10.0 | 3.8 | 5.6 | 0.2 | 0.0 | 0.1 |
| 267.9 | A | 7.6 | 2.5 | 3.3 | 0.2 | 0.2 | 0.2 |
| 274.8 | A | 6.2 | 1.9 | 2.0 | 0.4 | 0.4 | 0.0 |
| 279.4 | A | 57.2 | 12.2 | 31.3 | 1.9 | 2.9 | 0.2 |
| 286.3 | A | 19.9 | 6.8 | 8.5 | 0.4 | 1.8 | 0.0 |
| 291.8 | A | 55.9 | 16.5 | 26.4 | 0.8 | 7.1 | 0.1 |
| 298.0 | A | 9.0 | 1.6 | 8.2 | 0.2 | 1.4 | 0.5 |
| 303.1 | A | 100.0 | 34.3 | 35.5 | 1.7 | 6.5 | 3.7 |
| 308.8 | A | 60.3 | 28.0 | 28.1 | 0.4 | 2.3 | 3.9 |
| 314.5 | A | 62.0 | 15.3 | 25.7 | 1.8 | 5.4 | 3.6 |
| 316.3 | A | 3.2 | 0.4 | 0.6 | 1.1 | 2.1 | 0.1 |
| 318.6 | A | 0.1 | 0.0 | 0.0 | 0.0 | 0.1 | 0.0 |
| 324.8 | A | 0.3 | 0.0 | 0.1 | 0.1 | 0.1 | 0.1 |
| 329.0 | A | 0.7 | 0.0 | 0.1 | 0.0 | 0.0 | 0.0 |
| 329.5 | A | 0.0 | 0.1 | 0.0 | 0.0 | 0.0 | 0.0 |
| 331.5 | A | 0.0 | 0.0 | 0.5 | 0.0 | 0.0 | 0.0 |
| 335.3 | A | 0.2 | 0.6 | 0.0 | 0.0 | 0.1 | 0.1 |
| 338.1 | A | 0.3 | 0.2 | 1.0 | 0.0 | 0.3 | 0.1 |
| 346.2 | A | 1.4 | 0.3 | 1.8 | 0.0 | 0.8 | 0.0 |
| 354.3 | A | 0.0 | 0.0 | 0.1 | 0.0 | 0.0 | 0.0 |
| 357.3 | A | 0.1 | 0.0 | 0.0 | 0.0 | 0.0 | 0.0 |
| 365.8 | A | 0.0 | 0.0 | 0.0 | 0.0 | 0.0 | 0.0 |

The polar modes' values are for transverse waves, and a geometry that makes a longitudinal or an oblique wave would shift them.

The Raman tensors are static ones, which hold for a laser well below the crystal's electronic transitions. On its k-mesh, r²SCAN+rVV10 gives a gap of 2.70 eV and a smallest direct gap of 2.73 eV. The r²SCAN run for the field gives a gap of 2.71 eV on its own mesh. The laser's 2.33 eV is 0.37 eV below the smallest calculated gap, where the approach to resonance can already strengthen some lines more than others.

These gaps are only a guide to where absorption starts, since semilocal functionals tend to make gaps too small, a k-mesh can miss the band edges, and excitons are left out. The modes' frequencies and symmetries don't depend on the laser, but the strengths are those of scattering far from resonance, and a spectrum measured with this laser may have different ones.

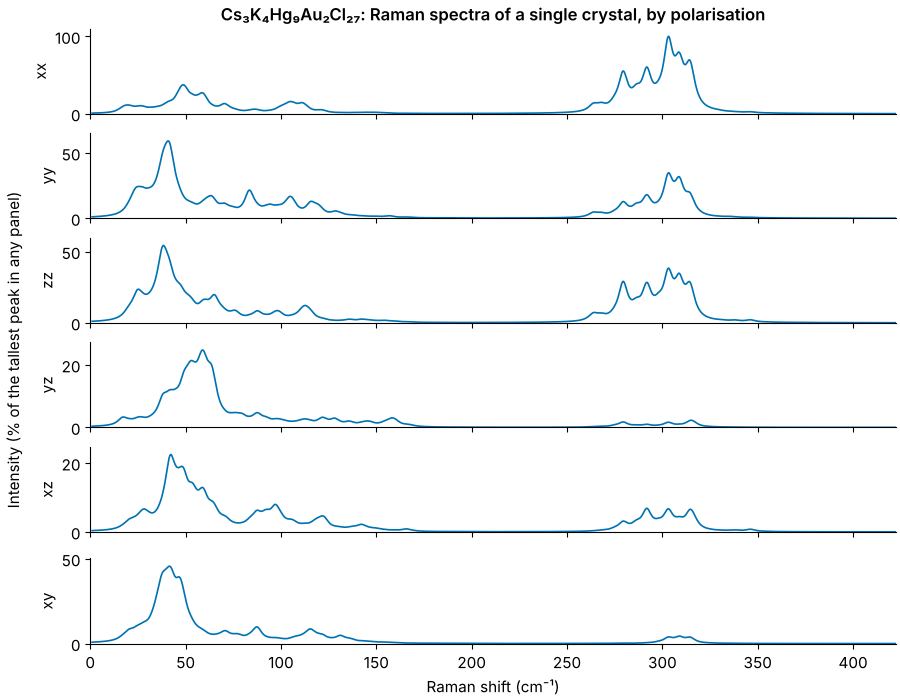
The Raman spectra of a single crystal of ordering F1-2 (P1) at 532 nm and 300 K, with resonance left out. Each panel's two letters are the Cartesian axes along which the incoming and the scattered light are polarised, and each has its own scale. Lines are drawn 6 cm⁻¹ wide.

## Ordering F1-4 (P1)

It stands for 10% of the polymorph at 300 K. Its modes are its own, so what follows isn't averaged with other orderings.

The modes are from r²SCAN+rVV10, and the response to a field from r²SCAN, in our DFT code.

A single crystal shows a mode's Raman tensor entry by entry. With the laser polarised along i and the analyser along j, a line's area goes as the square of the entry ij, summed over a degenerate mode's partners, times (ν₀ − ν)⁴ (n + 1)/ν, as in a powder. The tensors are those calculated for the Raman spectrum, in the Cartesian axes of the relaxed cell, and are printed in its log.

The largest area is that of the mode at 306 cm⁻¹ (A) in the geometry xx, where the squared entry is 83.4154 Å⁴/amu. With that as 100, at 532 nm and 300 K, the areas are:

| cm⁻¹ | Symmetry | xx | yy | zz | yz | xz | xy |
| --- | --- | --- | --- | --- | --- | --- | --- |
| 16.6 | A | 14.8 | 0.4 | 1.2 | 2.8 | 0.0 | 0.1 |
| 19.5 | A | 0.9 | 0.1 | 0.0 | 0.2 | 0.7 | 0.3 |
| 19.9 | A | 3.7 | 0.7 | 4.9 | 0.6 | 0.1 | 6.0 |
| 22.4 | A | 0.0 | 0.6 | 1.3 | 0.0 | 0.7 | 0.1 |
| 23.0 | A | 2.8 | 0.2 | 0.0 | 0.1 | 0.2 | 0.1 |
| 24.0 | A | 0.4 | 0.8 | 0.0 | 0.0 | 0.2 | 0.4 |
| 24.6 | A | 2.6 | 9.1 | 6.7 | 2.4 | 0.1 | 3.7 |
| 25.5 | A | 0.2 | 0.1 | 0.4 | 0.0 | 0.5 | 1.6 |
| 26.2 | A | 0.1 | 1.0 | 0.2 | 0.1 | 0.1 | 0.2 |
| 26.8 | A | 0.2 | 0.3 | 0.6 | 0.0 | 0.3 | 0.1 |
| 29.2 | A | 0.0 | 0.3 | 0.1 | 0.0 | 0.0 | 0.1 |
| 29.8 | A | 1.3 | 0.2 | 0.1 | 1.1 | 1.1 | 0.2 |
| 31.2 | A | 3.0 | 0.1 | 2.0 | 0.2 | 0.5 | 5.8 |
| 33.5 | A | 0.0 | 0.5 | 0.9 | 0.0 | 0.1 | 0.5 |
| 34.1 | A | 3.7 | 4.4 | 7.6 | 1.2 | 0.0 | 7.9 |
| 35.5 | A | 1.5 | 0.0 | 0.8 | 1.1 | 0.1 | 1.1 |
| 35.7 | A | 0.6 | 0.9 | 3.2 | 0.3 | 0.1 | 2.6 |
| 36.4 | A | 2.7 | 0.2 | 0.5 | 0.5 | 0.6 | 3.8 |
| 36.5 | A | 0.1 | 0.0 | 0.0 | 0.1 | 0.0 | 0.0 |
| 37.8 | A | 1.5 | 0.5 | 1.3 | 0.0 | 0.1 | 1.6 |
| 39.4 | A | 1.4 | 4.4 | 1.8 | 0.4 | 2.4 | 1.4 |
| 40.7 | A | 1.9 | 0.4 | 0.0 | 0.2 | 0.2 | 2.5 |
| 41.0 | A | 0.2 | 0.1 | 3.2 | 1.9 | 1.1 | 0.0 |
| 41.8 | A | 0.7 | 0.3 | 0.1 | 0.1 | 0.9 | 8.7 |
| 42.1 | A | 2.6 | 16.7 | 11.5 | 0.4 | 4.5 | 2.1 |
| 44.0 | A | 1.2 | 0.5 | 1.4 | 0.4 | 0.1 | 0.7 |
| 45.0 | A | 0.2 | 0.2 | 0.2 | 0.0 | 0.0 | 0.8 |
| 46.1 | A | 0.0 | 0.0 | 1.2 | 2.1 | 0.3 | 1.0 |
| 46.4 | A | 3.6 | 1.5 | 0.4 | 0.1 | 0.6 | 0.0 |
| 47.4 | A | 7.4 | 0.0 | 1.0 | 2.6 | 0.2 | 0.2 |
| 47.4 | A | 1.4 | 0.1 | 0.4 | 0.8 | 0.8 | 0.1 |
| 49.4 | A | 1.5 | 0.4 | 0.0 | 0.5 | 0.0 | 1.6 |
| 51.0 | A | 0.1 | 2.0 | 5.5 | 0.8 | 0.1 | 2.4 |
| 52.5 | A | 0.6 | 0.0 | 0.2 | 0.2 | 0.4 | 0.2 |
| 52.8 | A | 1.0 | 0.0 | 0.3 | 0.2 | 1.0 | 0.9 |
| 54.3 | A | 4.0 | 2.9 | 0.2 | 9.3 | 4.0 | 0.3 |
| 54.7 | A | 2.0 | 0.0 | 0.1 | 0.3 | 1.5 | 1.1 |
| 55.9 | A | 0.1 | 0.0 | 0.3 | 0.2 | 0.0 | 0.7 |
| 57.3 | A | 0.1 | 0.1 | 0.0 | 0.0 | 0.2 | 0.4 |
| 58.4 | A | 0.0 | 1.2 | 0.0 | 0.6 | 0.2 | 0.4 |
| 59.1 | A | 0.0 | 0.9 | 0.0 | 2.9 | 0.3 | 0.1 |
| 61.4 | A | 0.2 | 0.3 | 0.0 | 0.2 | 0.5 | 0.1 |
| 63.3 | A | 1.0 | 2.2 | 0.0 | 1.3 | 0.3 | 0.0 |
| 64.9 | A | 2.5 | 0.7 | 3.7 | 0.4 | 1.8 | 0.0 |
| 66.7 | A | 5.1 | 0.5 | 0.0 | 0.0 | 0.3 | 3.3 |
| 67.3 | A | 1.3 | 0.3 | 4.8 | 0.6 | 0.5 | 0.0 |
| 69.5 | A | 1.3 | 2.1 | 0.0 | 0.3 | 0.0 | 0.0 |
| 70.6 | A | 0.5 | 1.5 | 0.6 | 1.3 | 0.3 | 0.1 |
| 70.9 | A | 0.0 | 2.8 | 0.0 | 0.3 | 0.2 | 0.0 |
| 74.2 | A | 0.1 | 2.6 | 0.2 | 0.1 | 0.3 | 0.0 |
| 75.5 | A | 0.4 | 0.5 | 0.0 | 0.0 | 0.8 | 1.5 |
| 76.5 | A | 0.4 | 0.4 | 0.0 | 0.0 | 0.0 | 0.2 |
| 77.9 | A | 0.3 | 0.9 | 0.1 | 0.4 | 0.2 | 0.0 |
| 80.8 | A | 0.0 | 2.8 | 0.3 | 1.1 | 0.1 | 2.3 |
| 81.7 | A | 0.1 | 0.7 | 0.2 | 0.2 | 0.2 | 0.0 |
| 83.5 | A | 1.4 | 0.1 | 0.5 | 0.0 | 0.1 | 0.2 |
| 85.8 | A | 0.3 | 1.0 | 0.0 | 0.3 | 0.6 | 0.5 |
| 86.3 | A | 0.6 | 0.2 | 0.5 | 0.7 | 0.0 | 0.4 |
| 90.6 | A | 0.0 | 0.5 | 1.0 | 0.1 | 0.0 | 0.1 |
| 91.5 | A | 0.0 | 1.8 | 0.0 | 0.3 | 0.7 | 0.6 |
| 92.2 | A | 1.0 | 0.4 | 1.2 | 0.0 | 0.1 | 0.2 |
| 93.3 | A | 0.1 | 0.1 | 0.6 | 0.2 | 0.1 | 0.6 |
| 94.5 | A | 0.5 | 0.2 | 0.3 | 0.0 | 0.2 | 0.1 |
| 95.3 | A | 0.5 | 0.6 | 0.3 | 0.4 | 1.6 | 0.1 |
| 96.7 | A | 0.1 | 0.1 | 0.1 | 0.2 | 0.9 | 0.1 |
| 98.9 | A | 2.2 | 5.4 | 0.0 | 0.3 | 0.9 | 0.1 |
| 100.2 | A | 0.1 | 0.5 | 0.5 | 0.0 | 0.1 | 0.0 |
| 103.0 | A | 0.7 | 0.7 | 2.2 | 0.1 | 0.0 | 0.1 |
| 104.6 | A | 0.5 | 0.0 | 0.0 | 0.1 | 0.0 | 0.3 |
| 105.1 | A | 0.9 | 0.9 | 0.2 | 0.2 | 0.2 | 0.0 |
| 107.4 | A | 1.3 | 1.3 | 0.0 | 0.0 | 0.1 | 0.1 |
| 109.0 | A | 2.7 | 0.8 | 1.9 | 0.0 | 0.1 | 0.0 |
| 109.7 | A | 0.0 | 0.0 | 0.0 | 0.0 | 0.0 | 0.0 |
| 111.6 | A | 0.0 | 0.3 | 0.0 | 0.0 | 0.3 | 0.0 |
| 112.6 | A | 1.7 | 0.0 | 3.3 | 0.0 | 0.0 | 0.3 |
| 115.0 | A | 0.2 | 1.2 | 0.0 | 0.0 | 0.2 | 0.4 |
| 116.5 | A | 0.7 | 2.3 | 0.0 | 0.7 | 0.8 | 4.5 |
| 118.6 | A | 0.4 | 0.1 | 0.2 | 0.0 | 0.0 | 0.9 |
| 119.0 | A | 0.0 | 0.4 | 0.2 | 0.3 | 0.2 | 0.0 |
| 120.4 | A | 0.0 | 0.0 | 0.1 | 0.0 | 0.0 | 0.0 |
| 120.9 | A | 0.9 | 0.0 | 0.6 | 0.1 | 0.0 | 0.8 |
| 123.5 | A | 0.8 | 0.1 | 1.1 | 0.7 | 0.2 | 0.3 |
| 124.0 | A | 0.2 | 0.2 | 0.0 | 0.0 | 0.1 | 0.7 |
| 126.2 | A | 0.0 | 0.1 | 0.0 | 0.8 | 0.0 | 0.2 |
| 128.7 | A | 0.0 | 0.1 | 0.1 | 0.0 | 0.1 | 0.2 |
| 130.0 | A | 0.0 | 0.7 | 0.0 | 0.0 | 0.1 | 0.0 |
| 132.0 | A | 0.2 | 0.9 | 0.0 | 0.1 | 0.1 | 0.0 |
| 133.2 | A | 0.0 | 0.1 | 0.0 | 0.4 | 0.0 | 0.0 |
| 135.5 | A | 0.4 | 0.2 | 0.0 | 0.1 | 0.1 | 0.4 |
| 136.3 | A | 0.0 | 0.4 | 0.3 | 0.6 | 0.2 | 0.1 |
| 137.5 | A | 0.1 | 0.0 | 0.4 | 0.0 | 1.1 | 0.0 |
| 138.9 | A | 0.1 | 0.1 | 0.0 | 0.1 | 0.0 | 0.1 |
| 140.0 | A | 0.1 | 0.0 | 0.2 | 0.0 | 0.0 | 0.2 |
| 141.5 | A | 0.4 | 0.0 | 0.3 | 0.2 | 0.2 | 0.2 |
| 141.9 | A | 0.0 | 0.0 | 0.1 | 0.0 | 0.1 | 0.0 |
| 143.2 | A | 0.0 | 0.1 | 0.0 | 0.0 | 0.1 | 0.0 |
| 144.9 | A | 0.1 | 0.0 | 0.7 | 0.3 | 0.2 | 0.0 |
| 147.5 | A | 0.4 | 0.7 | 0.5 | 0.7 | 0.2 | 0.1 |
| 149.7 | A | 0.1 | 0.1 | 0.1 | 0.2 | 0.1 | 0.0 |
| 150.0 | A | 0.3 | 0.7 | 0.0 | 0.5 | 0.7 | 0.1 |
| 155.6 | A | 0.0 | 0.3 | 0.0 | 0.0 | 0.0 | 0.0 |
| 157.2 | A | 0.0 | 0.3 | 0.0 | 0.1 | 0.2 | 0.2 |
| 157.4 | A | 0.1 | 0.2 | 0.1 | 0.1 | 0.2 | 0.0 |
| 160.5 | A | 0.1 | 0.0 | 0.0 | 0.0 | 0.1 | 0.1 |
| 163.6 | A | 0.0 | 0.2 | 0.0 | 0.0 | 0.0 | 0.0 |
| 166.2 | A | 0.0 | 0.1 | 0.0 | 0.2 | 0.0 | 0.0 |
| 168.9 | A | 0.1 | 0.0 | 0.0 | 0.2 | 0.0 | 0.0 |
| 171.4 | A | 0.0 | 0.0 | 0.1 | 0.0 | 0.0 | 0.0 |
| 174.8 | A | 0.0 | 0.0 | 0.0 | 0.0 | 0.0 | 0.2 |
| 180.1 | A | 0.0 | 0.0 | 0.0 | 0.1 | 0.0 | 0.0 |
| 264.6 | A | 0.8 | 0.3 | 0.5 | 0.0 | 0.0 | 0.0 |
| 270.2 | A | 1.4 | 0.4 | 0.8 | 0.0 | 0.1 | 0.0 |
| 275.2 | A | 7.3 | 1.4 | 3.4 | 0.2 | 0.4 | 0.1 |
| 279.2 | A | 22.5 | 5.3 | 11.8 | 0.7 | 0.8 | 0.0 |
| 288.0 | A | 10.5 | 3.1 | 3.1 | 0.3 | 0.8 | 0.0 |
| 295.9 | A | 2.1 | 0.7 | 0.3 | 0.0 | 0.2 | 0.0 |
| 298.5 | A | 1.8 | 0.3 | 1.1 | 0.0 | 0.4 | 0.0 |
| 302.1 | A | 4.4 | 1.4 | 2.0 | 0.1 | 0.3 | 0.1 |
| 306.3 | A | 100.0 | 29.0 | 37.0 | 1.6 | 7.3 | 4.6 |
| 313.3 | A | 1.1 | 0.0 | 0.2 | 0.2 | 0.5 | 0.0 |
| 317.3 | A | 0.1 | 0.9 | 0.0 | 0.2 | 0.4 | 0.0 |
| 321.0 | A | 0.1 | 0.1 | 0.1 | 0.0 | 0.0 | 0.0 |
| 326.8 | A | 0.1 | 0.0 | 0.0 | 0.0 | 0.0 | 0.0 |
| 328.3 | A | 0.0 | 0.1 | 0.1 | 0.0 | 0.0 | 0.0 |
| 331.6 | A | 0.0 | 0.0 | 0.0 | 0.0 | 0.0 | 0.0 |
| 332.1 | A | 0.6 | 0.0 | 0.0 | 0.0 | 0.0 | 0.0 |
| 335.5 | A | 0.0 | 0.0 | 0.0 | 0.0 | 0.0 | 0.0 |
| 339.5 | A | 0.0 | 0.0 | 0.2 | 0.0 | 0.1 | 0.0 |
| 350.5 | A | 0.1 | 0.0 | 0.2 | 0.0 | 0.1 | 0.0 |
| 354.4 | A | 0.6 | 0.1 | 0.4 | 0.0 | 0.2 | 0.0 |
| 356.3 | A | 0.1 | 0.0 | 0.1 | 0.0 | 0.0 | 0.0 |
| 360.5 | A | 0.1 | 0.0 | 0.0 | 0.0 | 0.0 | 0.0 |

The polar modes' values are for transverse waves, and a geometry that makes a longitudinal or an oblique wave would shift them.

The Raman tensors are static ones, which hold for a laser well below the crystal's electronic transitions. On its k-mesh, r²SCAN+rVV10 gives a gap of 2.69 eV and a smallest direct gap of 2.72 eV. The r²SCAN run for the field gives a gap of 2.70 eV on its own mesh. The laser's 2.33 eV is 0.36 eV below the smallest calculated gap, where the approach to resonance can already strengthen some lines more than others.

These gaps are only a guide to where absorption starts, since semilocal functionals tend to make gaps too small, a k-mesh can miss the band edges, and excitons are left out. The modes' frequencies and symmetries don't depend on the laser, but the strengths are those of scattering far from resonance, and a spectrum measured with this laser may have different ones.

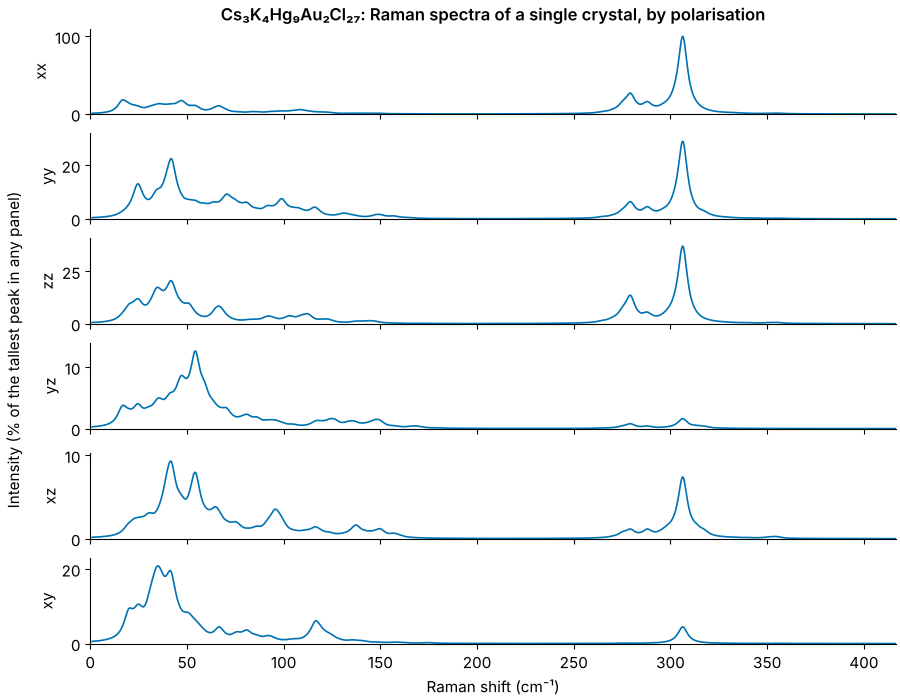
The Raman spectra of a single crystal of ordering F1-4 (P1) at 532 nm and 300 K, with resonance left out. Each panel's two letters are the Cartesian axes along which the incoming and the scattered light are polarised, and each has its own scale. Lines are drawn 6 cm⁻¹ wide.
